# Band edges against the vacuum: Nb5Ag3Cl28, polymorph S2

The nominal charges in Nb5Ag3Cl28 are Nb +5, Ag +1 and Cl -1.

## Set-up

The slabs are cut from polymorph S2, as DFT relaxed it. The slabs are those of the surface energies, with the same indices.

A crystal's levels have no zero of their own, so a slab ties them to the vacuum. A thin slab's own levels are moved by its faces and by confinement, so the crystal's edges are carried into it instead, by the potential at the cores of the atoms in its middle. The ionisation energy runs from the valence top to the vacuum, and the electron affinity from the conduction bottom. Both depend on the face, through its dipole.

## The crystal

In r²SCAN+rVV10 on a 4×2×2 mesh, VASP printed the potential at each atom's core, and the levels at the k-points of the two edges:

```
 average (electrostatic) potential at core
       1-150.9546       2-151.6358       3-151.2509       4-150.8627       5-151.3860
       6-151.0655       7-151.5937       8-151.0550       9-151.0010      10-151.2806
      11-150.9234      12-151.0314      13-151.5967      14-151.7003      15-151.2587
      16-151.1126      17-151.2754      18-151.3606      19-151.2542      20-151.3462
      21-151.1002      22-151.1730      23-151.0539      24-151.3407      25-151.0632
      26-151.2478      27-151.2476      28-151.3937      29-114.8173      30-114.8422
      31-114.9444      32-114.8825      33-114.7242      34 -95.6402      35 -95.4995
      36 -95.4506

 k-point    10 :       0.0000    0.5000    0.5000
  band No.  band energies     occupation 
    157       1.2435      2.00000
    158       1.4135      2.00000
    159       1.4433      2.00000
    160       3.1177      0.00000
    161       3.1614      0.00000
    162       3.2444      0.00000

 k-point     4 :       0.0000    0.5000    0.0000
  band No.  band energies     occupation 
    157       1.2484      2.00000
    158       1.4126      2.00000
    159       1.4398      2.00000
    160       3.1055      0.00000
    161       3.1495      0.00000
    162       3.2295      0.00000
```

The highest filled level is 1.443 eV and the lowest empty one 3.106, on the crystal's own zero. The band structure of this state, which has more k-points and is given with its DFT results, found its top 0.000 eV above the mesh's, so at 1.443 eV, and a gap of 1.662.

## The (012) face

The slab has 72 atoms in 2 repeats of the crystal, and as cut is 10.1 Å thick. No thicker one was run in DFT.

This is VASP's electrostatic energy of an electron, averaged over planes, on the slab's own zero. Each pair is a height above the slab's middle in Å and the energy in eV.

```
−11.93 3.996; −11.43 3.996; −10.93 3.996; −10.43 3.996; −9.93 3.996; −9.43 3.996; −8.93 3.996; −8.43 3.996; −7.93 3.996; −7.43 3.995; −6.93 3.992; −6.43 3.977; −5.93 3.887; −5.43 3.360; −4.93 0.413; −4.43 −11.152; −3.93 −10.987; −3.43 −4.186; −2.93 −4.599; −2.43 −2.903; −1.93 −6.550; −1.43 −14.278; −0.93 −4.167; −0.43 1.508; 0.07 2.584; 0.57 1.273; 1.07 −5.712; 1.57 −13.505; 2.07 −4.760; 2.57 −3.831; 3.07 −5.142; 3.57 −4.929; 4.07 −12.938; 4.57 −9.443; 5.07 1.162; 5.57 3.422; 6.07 3.821; 6.57 3.889; 7.07 3.900; 7.57 3.902; 8.07 3.903; 8.57 3.902; 9.07 3.902; 9.57 3.902; 10.07 3.902; 10.57 3.901; 11.07 3.901; 11.57 3.901; 12.07 3.901
```

The vacuum level, read 1.5 Å from the cell's edge, is 3.996 eV below the slab and 3.901 above it. It changes by 0.001 eV over the next 0.7 Å inward.

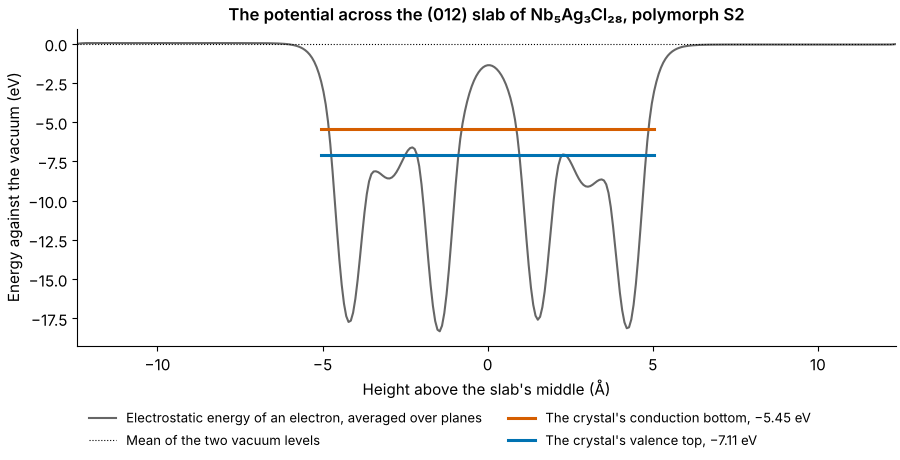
The potential across the (012) slab in r²SCAN+rVV10, with the crystal's band edges placed on it.

VASP printed the potential at each atom's core, and the levels at the k-points of the slab's highest filled one and its lowest empty one:

```
 average (electrostatic) potential at core
       1-155.9282       2-155.9545       3-155.3742       4-155.9252       5-155.7095
       6-155.9006       7-156.1395       8-156.0697       9-155.9833      10-155.6989
      11-155.6588      12-155.9760      13-155.4317      14-155.6208      15-155.7837
      16-155.7524      17-156.1299      18-155.4393      19-155.9885      20-155.5871
      21-155.6692      22-155.5627      23-155.5684      24-155.4613      25-155.9396
      26-155.8762      27-155.8819      28-155.9989      29-156.2837      30-156.0482
      31-155.7906      32-155.6297      33-155.8990      34-155.6000      35-156.0662
      36-156.0863      37-156.2659      38-156.0112      39-155.2653      40-156.0460
      41-155.6952      42-155.8953      43-155.8248      44-156.0354      45-156.2164
      46-155.8147      47-156.3272      48-155.4589      49-156.0002      50-155.4191
      51-155.2262      52-155.6414      53-156.2348      54-155.8094      55-156.1314
      56-156.2023      57-119.4023      58-119.6147      59-119.2890      60-119.3005
      61-119.5408      62-119.3200      63-119.6915      64-119.6537      65-119.4576
      66-119.7164      67-100.0017      68-100.2741      69-100.2289      70-100.1729
      71-100.2137      72 -99.8943

 k-point     1 :       0.0000    0.0000    0.0000
  band No.  band energies     occupation 
    316      -3.1906      2.00000
    317      -3.0949      2.00000
    318      -2.9097      2.00000
    319      -1.6509      0.00000
    320      -1.5848      0.00000
    321      -1.5505      0.00000
```

The potential at each atom's core, in eV, is compared with that at the same site of the crystal. The atoms marked as inner give the shift between the two zeros, and the others show how far the face's influence reaches.

| Atom | Height (Å) | In the slab | In the crystal | Shift | Inner |
| --- | --- | --- | --- | --- | --- |
| Cl 1 | −4.35 | −155.928 | −151.597 | −4.332 |  |
| Cl 4 | −4.30 | −155.925 | −151.251 | −4.674 |  |
| Cl 2 | −4.30 | −155.954 | −151.248 | −4.707 |  |
| Cl 5 | −4.27 | −155.709 | −151.065 | −4.644 |  |
| Cl 3 | −4.27 | −155.374 | −151.100 | −4.274 |  |
| Cl 12 | −4.21 | −155.976 | −151.281 | −4.695 |  |
| Cl 7 | −4.21 | −156.139 | −151.248 | −4.892 |  |
| Cl 6 | −4.20 | −155.901 | −151.254 | −4.646 |  |
| Cl 9 | −4.20 | −155.983 | −151.636 | −4.348 |  |
| Cl 8 | −4.17 | −156.070 | −151.275 | −4.794 |  |
| Cl 14 | −4.16 | −155.621 | −151.113 | −4.508 |  |
| Cl 11 | −4.15 | −155.659 | −151.031 | −4.627 |  |
| Cl 10 | −4.15 | −155.699 | −151.341 | −4.358 |  |
| Cl 13 | −4.14 | −155.432 | −151.054 | −4.378 |  |
| Ag 67 | −3.49 | −100.002 | −95.451 | −4.551 |  |
| Nb 57 | −3.04 | −119.402 | −114.724 | −4.678 |  |
| Nb 58 | −2.99 | −119.615 | −114.817 | −4.797 |  |
| Nb 59 | −2.89 | −119.289 | −114.944 | −4.345 |  |
| Nb 61 | −2.81 | −119.541 | −114.882 | −4.658 |  |
| Nb 60 | −2.79 | −119.300 | −114.842 | −4.458 |  |
| Cl 15 | −1.54 | −155.784 | −151.001 | −4.783 | yes |
| Cl 16 | −1.54 | −155.752 | −151.394 | −4.359 | yes |
| Cl 17 | −1.54 | −156.130 | −151.346 | −4.784 | yes |
| Cl 18 | −1.53 | −155.439 | −151.173 | −4.266 | yes |
| Cl 19 | −1.52 | −155.988 | −151.700 | −4.288 | yes |
| Cl 20 | −1.51 | −155.587 | −150.923 | −4.664 | yes |
| Cl 21 | −1.50 | −155.669 | −151.259 | −4.410 | yes |
| Cl 22 | −1.47 | −155.563 | −150.863 | −4.700 | yes |
| Cl 23 | −1.45 | −155.568 | −150.955 | −4.614 | yes |
| Cl 24 | −1.44 | −155.461 | −151.055 | −4.406 | yes |
| Cl 25 | −1.42 | −155.940 | −151.361 | −4.579 | yes |
| Cl 26 | −1.41 | −155.876 | −151.063 | −4.813 | yes |
| Cl 27 | −1.41 | −155.882 | −151.386 | −4.496 | yes |
| Cl 28 | −1.33 | −155.999 | −151.594 | −4.405 | yes |
| Ag 68 | −1.20 | −100.274 | −95.640 | −4.634 | yes |
| Ag 69 | −0.68 | −100.229 | −95.499 | −4.729 | yes |
| Ag 70 | 0.68 | −100.173 | −95.451 | −4.722 | yes |
| Cl 29 | 1.39 | −156.284 | −151.597 | −4.687 | yes |
| Cl 30 | 1.41 | −156.048 | −151.248 | −4.800 | yes |
| Cl 31 | 1.42 | −155.791 | −151.100 | −4.690 | yes |
| Cl 32 | 1.43 | −155.630 | −151.251 | −4.379 | yes |
| Cl 33 | 1.50 | −155.899 | −151.065 | −4.834 | yes |
| Cl 34 | 1.51 | −155.600 | −151.254 | −4.346 | yes |
| Cl 35 | 1.52 | −156.066 | −151.248 | −4.819 | yes |
| Cl 36 | 1.53 | −156.086 | −151.275 | −4.811 | yes |
| Cl 37 | 1.56 | −156.266 | −151.636 | −4.630 | yes |
| Cl 38 | 1.56 | −156.011 | −151.341 | −4.671 | yes |
| Cl 39 | 1.58 | −155.265 | −151.031 | −4.234 | yes |
| Cl 40 | 1.59 | −156.046 | −151.281 | −4.765 | yes |
| Cl 41 | 1.60 | −155.695 | −151.054 | −4.641 | yes |
| Cl 42 | 1.60 | −155.895 | −151.113 | −4.783 | yes |
| Nb 62 | 2.81 | −119.320 | −114.724 | −4.596 |  |
| Nb 63 | 2.83 | −119.692 | −114.817 | −4.874 |  |
| Nb 64 | 2.86 | −119.654 | −114.944 | −4.709 |  |
| Nb 65 | 2.93 | −119.458 | −114.842 | −4.615 |  |
| Nb 66 | 3.04 | −119.716 | −114.882 | −4.834 |  |
| Ag 72 | 3.45 | −99.894 | −95.499 | −4.395 |  |
| Ag 71 | 3.67 | −100.214 | −95.640 | −4.574 |  |
| Cl 44 | 4.18 | −156.035 | −151.394 | −4.642 |  |
| Cl 46 | 4.18 | −155.815 | −151.173 | −4.642 |  |
| Cl 50 | 4.19 | −155.419 | −150.863 | −4.556 |  |
| Cl 43 | 4.22 | −155.825 | −151.001 | −4.824 |  |
| Cl 47 | 4.24 | −156.327 | −151.700 | −4.627 |  |
| Cl 45 | 4.26 | −156.216 | −151.346 | −4.870 |  |
| Cl 52 | 4.28 | −155.641 | −151.055 | −4.586 |  |
| Cl 49 | 4.29 | −156.000 | −151.259 | −4.742 |  |
| Cl 53 | 4.31 | −156.235 | −151.361 | −4.874 |  |
| Cl 55 | 4.31 | −156.131 | −151.386 | −4.745 |  |
| Cl 51 | 4.32 | −155.226 | −150.955 | −4.272 |  |
| Cl 48 | 4.33 | −155.459 | −150.923 | −4.536 |  |
| Cl 54 | 4.33 | −155.809 | −151.063 | −4.746 |  |
| Cl 56 | 4.41 | −156.202 | −151.594 | −4.609 |  |

The 31 inner atoms' mean shift is −4.605 eV, with a scatter of 0.179 about a slope that, if it went on, would drop 0.17 eV from the middle to a side.

So the crystal's valence top lies at 1.443 + (−4.605) = −3.162 eV on the slab's zero. The ionisation energy is 3.949 − (−3.162) = 7.111 eV, as the mean of 7.16 below and 7.06 above. The electron affinity is that less the gap, 7.111 − 1.662 = 5.449 eV.

At each point of the relaxation the driver returned the mean vacuum level and the held cores' mean potential, in eV.

| Point | Vacuum | Cores | Difference |
| --- | --- | --- | --- |
| 1 | 3.951 | −150.457 | 154.408 |
| 2 | 3.948 | −150.448 | 154.396 |

For both energies the error in eV is 0.179 for the inner cores' scatter, 0.173 for the field inside, 0.012 for the last step of the relaxation and 0.000 for the mesh, which combine as √(0.179² + 0.173² + 0.012² + 0.000²) = 0.249, with the mesh's taken from (001). The slab's highest filled level lies 0.25 eV above the crystal's valence top. Within the atoms' spheres it is 61% Ag d, 36% Cl p and 2% Nb d, with 84% on the 57% of the atoms that lie within 2.5 Å of the outermost. The slab's lowest empty level lies 0.15 eV below the crystal's conduction bottom. Within the atoms' spheres it is 84% Nb d and 13% Cl p, with 93% on the 57% of the atoms that lie within 2.5 Å of the outermost.

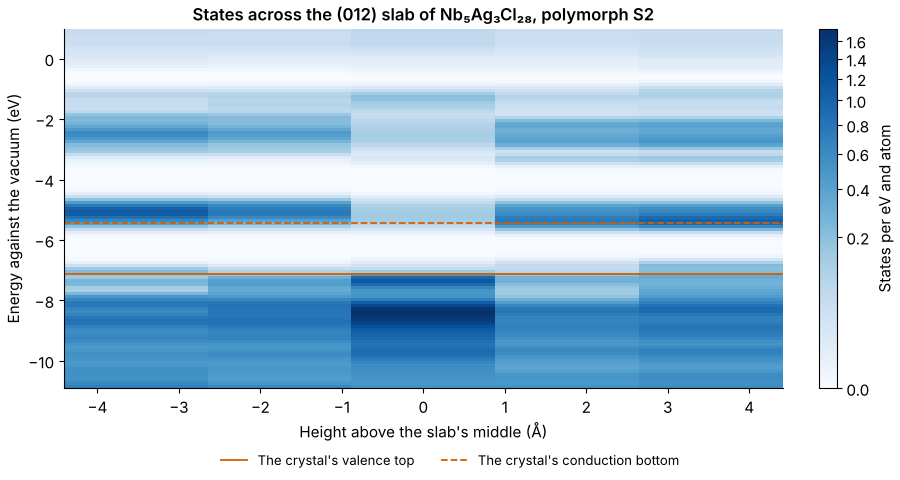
The density of states in slices across the (012) slab in r²SCAN+rVV10, counting only what lies within the atoms' spheres, with each atom shared between its two nearest slices. It comes from a 3×1×1 mesh with each level broadened by a Gaussian of 0.1 eV, so edges are blurred and a wide band can show false dips. The colour scale is stretched at its low end, so that faint states show.

These are the states per eV and atom near the edges, by slices of height in Å. Energies are in eV from the crystal's valence top.

| Energy | −4.4 to −2.6 | −2.6 to −0.9 | −0.9 to 0.9 | 0.9 to 2.6 | 2.6 to 4.4 |
| --- | --- | --- | --- | --- | --- |
| −2.35 | 0.514 | 0.512 | 0.818 | 0.478 | 0.526 |
| −2.15 | 0.650 | 0.658 | 0.932 | 0.545 | 0.633 |
| −1.95 | 0.581 | 0.652 | 1.035 | 0.627 | 0.743 |
| −1.75 | 0.702 | 0.764 | 1.252 | 0.693 | 0.800 |
| −1.55 | 0.853 | 0.843 | 1.560 | 0.650 | 0.688 |
| −1.35 | 0.668 | 0.790 | 1.707 | 0.727 | 0.784 |
| −1.15 | 0.663 | 0.817 | 1.621 | 0.761 | 0.938 |
| −0.95 | 0.755 | 0.771 | 1.068 | 0.437 | 0.689 |
| −0.75 | 0.482 | 0.463 | 0.508 | 0.188 | 0.456 |
| −0.55 | 0.111 | 0.330 | 0.507 | 0.140 | 0.358 |
| −0.35 | 0.247 | 0.437 | 0.931 | 0.214 | 0.281 |
| −0.15 | 0.155 | 0.307 | 0.961 | 0.282 | 0.330 |
| 0.05 | 0.229 | 0.104 | 0.152 | 0.076 | 0.211 |
| 0.25 | 0.034 | 0.014 | 0.026 | 0.062 | 0.229 |
| 0.45 | 0.000 | 0.000 | 0.002 | 0.006 | 0.021 |
| 0.65 | 0.000 | 0.000 | 0.000 | 0.000 | 0.000 |
| 0.85 | 0.000 | 0.000 | 0.000 | 0.000 | 0.000 |
| 1.05 | 0.000 | 0.000 | 0.000 | 0.000 | 0.000 |
| 1.25 | 0.000 | 0.000 | 0.000 | 0.003 | 0.004 |
| 1.45 | 0.050 | 0.030 | 0.020 | 0.175 | 0.238 |
| 1.65 | 0.417 | 0.266 | 0.102 | 0.686 | 0.924 |
| 1.85 | 0.856 | 0.602 | 0.141 | 0.705 | 0.914 |
| 2.05 | 1.123 | 0.766 | 0.135 | 0.540 | 0.633 |
| 2.25 | 0.761 | 0.592 | 0.101 | 0.384 | 0.414 |
| 2.45 | 0.194 | 0.167 | 0.025 | 0.062 | 0.060 |
| 2.65 | 0.005 | 0.004 | 0.001 | 0.001 | 0.001 |
| 2.85 | 0.000 | 0.000 | 0.000 | 0.000 | 0.000 |
| 3.05 | 0.000 | 0.000 | 0.000 | 0.000 | 0.000 |
| 3.25 | 0.000 | 0.000 | 0.000 | 0.000 | 0.000 |
| 3.45 | 0.000 | 0.000 | 0.000 | 0.000 | 0.000 |
| 3.65 | 0.001 | 0.001 | 0.004 | 0.036 | 0.043 |
| 3.85 | 0.010 | 0.009 | 0.014 | 0.124 | 0.151 |
| 4.05 | 0.148 | 0.125 | 0.020 | 0.037 | 0.050 |

## The (001) face

The slab has 36 atoms in 1 repeat of the crystal, and as cut is 14.9 Å thick. No thicker one was run in DFT.

This is VASP's electrostatic energy of an electron, averaged over planes, on the slab's own zero. Each pair is a height above the slab's middle in Å and the energy in eV.

```
−14.34 4.200; −13.84 4.200; −13.34 4.200; −12.84 4.200; −12.34 4.200; −11.84 4.200; −11.34 4.200; −10.84 4.200; −10.34 4.199; −9.84 4.198; −9.34 4.191; −8.84 4.146; −8.34 3.880; −7.84 2.389; −7.34 1.194; −6.84 1.644; −6.34 −0.333; −5.84 −2.154; −5.34 −3.919; −4.84 −3.653; −4.34 −3.259; −3.84 −1.611; −3.34 −4.500; −2.84 −7.805; −2.34 −8.964; −1.84 −5.996; −1.34 −4.205; −0.84 −2.488; −0.34 −5.377; 0.16 −5.558; 0.66 −5.797; 1.16 −5.591; 1.66 −3.915; 2.16 −2.979; 2.66 −3.641; 3.16 −5.369; 3.66 −5.417; 4.16 −4.349; 4.66 −4.182; 5.16 −5.502; 5.66 −3.947; 6.16 −0.941; 6.66 −0.046; 7.16 0.771; 7.66 0.876; 8.16 2.924; 8.66 3.440; 9.16 3.529; 9.66 3.543; 10.16 3.545; 10.66 3.545; 11.16 3.545; 11.66 3.545; 12.16 3.545; 12.66 3.545; 13.16 3.545; 13.66 3.545; 14.16 3.545
```

The vacuum level, read 1.5 Å from the cell's edge, is 4.200 eV below the slab and 3.545 above it. It changes by 0.000 eV over the next 0.7 Å inward.

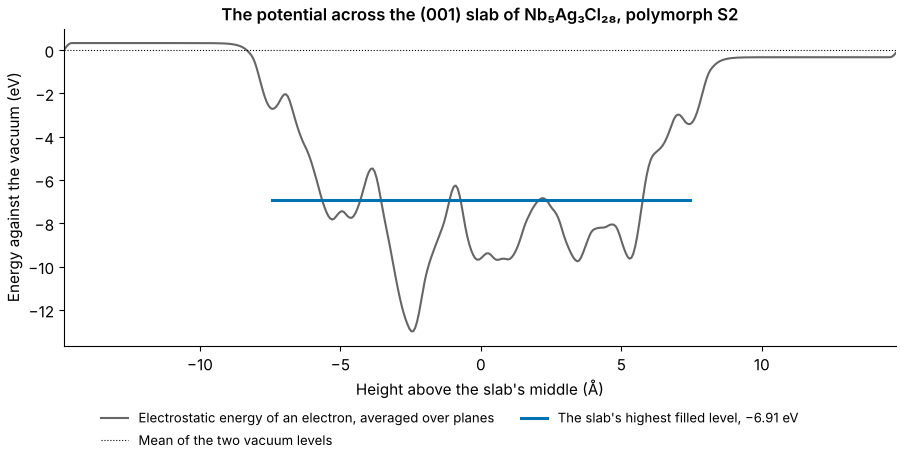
The potential across the (001) slab in r²SCAN+rVV10, with the slab's own highest filled level. The step at the cell's edge is the dipole correction.

VASP printed the potential at each atom's core, and the levels at the k-points of the slab's highest filled one and its lowest empty one:

```
 average (electrostatic) potential at core
       1-155.6847       2-155.6679       3-155.4266       4-155.3073       5-155.7724
       6-155.3296       7-155.7706       8-155.3371       9-155.7908      10-155.8909
      11-155.7146      12-155.6376      13-155.6830      14-155.6009      15-155.9248
      16-155.9212      17-156.4939      18-156.0529      19-155.9853      20-156.0388
      21-156.2401      22-156.5313      23-155.9741      24-155.9836      25-156.5207
      26-156.2242      27-155.9168      28-156.4400      29-119.1770      30-119.3626
      31-119.5406      32-119.7957      33-119.8133      34 -99.9926      35 -99.9828
      36-100.2962

 k-point     3 :       0.0000    0.5000    0.0000
  band No.  band energies     occupation 
    157      -3.2804      2.00000
    158      -3.0851      2.00000
    159      -3.0366      2.00000
    160      -1.7109      0.00000
    161      -1.6054      0.00000
    162      -1.5435      0.00000

 k-point     4 :       0.3333    0.5000    0.0000
  band No.  band energies     occupation 
    157      -3.2254      2.00000
    158      -3.1309      2.00000
    159      -3.0946      2.00000
    160      -1.7207      0.00000
    161      -1.5601      0.00000
    162      -1.5433      0.00000
```

The potential at each atom's core, in eV, is compared with that at the same site of the crystal. The atoms marked as inner give the shift between the two zeros, and the others show how far the face's influence reaches.

| Atom | Height (Å) | In the slab | In the crystal | Shift | Inner |
| --- | --- | --- | --- | --- | --- |
| Cl 1 | −7.46 | −155.685 | −151.251 | −4.434 |  |
| Cl 2 | −6.39 | −155.668 | −151.254 | −4.414 |  |
| Cl 3 | −5.54 | −155.427 | −151.031 | −4.395 |  |
| Nb 29 | −5.52 | −119.177 | −114.724 | −4.453 |  |
| Cl 4 | −4.96 | −155.307 | −150.863 | −4.445 |  |
| Cl 5 | −4.49 | −155.772 | −151.248 | −4.525 |  |
| Cl 6 | −4.28 | −155.330 | −150.923 | −4.406 |  |
| Cl 7 | −3.50 | −155.771 | −151.248 | −4.523 |  |
| Cl 8 | −3.20 | −155.337 | −150.955 | −4.382 |  |
| Cl 9 | −2.67 | −155.791 | −151.281 | −4.510 | yes |
| Nb 30 | −2.53 | −119.363 | −114.817 | −4.545 | yes |
| Ag 34 | −2.48 | −99.993 | −95.499 | −4.493 | yes |
| Ag 35 | −2.33 | −99.983 | −95.451 | −4.532 | yes |
| Cl 10 | −2.07 | −155.891 | −151.346 | −4.545 | yes |
| Cl 11 | −1.44 | −155.715 | −151.113 | −4.602 | yes |
| Cl 12 | −1.33 | −155.638 | −151.063 | −4.574 | yes |
| Cl 13 | −0.47 | −155.683 | −151.065 | −4.618 | yes |
| Cl 14 | −0.32 | −155.601 | −151.001 | −4.600 | yes |
| Ag 36 | −0.02 | −100.296 | −95.640 | −4.656 | yes |
| Cl 15 | 0.28 | −155.925 | −151.275 | −4.649 | yes |
| Nb 31 | 0.77 | −119.541 | −114.882 | −4.658 | yes |
| Cl 16 | 0.91 | −155.921 | −151.259 | −4.662 | yes |
| Cl 17 | 1.33 | −156.494 | −151.597 | −4.897 | yes |
| Cl 18 | 1.73 | −156.053 | −151.386 | −4.667 | yes |
| Cl 19 | 2.22 | −155.985 | −151.100 | −4.885 | yes |
| Cl 20 | 2.73 | −156.039 | −151.361 | −4.678 | yes |
| Cl 21 | 3.30 | −156.240 | −151.341 | −4.899 |  |
| Nb 32 | 3.30 | −119.796 | −114.944 | −4.851 |  |
| Cl 22 | 3.70 | −156.531 | −151.700 | −4.831 |  |
| Cl 23 | 4.25 | −155.974 | −151.054 | −4.920 |  |
| Cl 24 | 4.55 | −155.984 | −151.173 | −4.811 |  |
| Cl 25 | 5.16 | −156.521 | −151.636 | −4.885 |  |
| Cl 26 | 5.45 | −156.224 | −151.394 | −4.831 |  |
| Nb 33 | 5.50 | −119.813 | −114.842 | −4.971 |  |
| Cl 27 | 6.49 | −155.917 | −151.055 | −4.862 |  |
| Cl 28 | 7.48 | −156.440 | −151.594 | −4.846 |  |

The 17 inner atoms' mean shift is −4.634 eV, with a scatter of 0.064 about a slope that, if it went on, would drop 0.39 eV from the middle to a side.

No band edges are taken from this face, since its two sides differ, and its middle holds a field of about 0.05 V/Å, in a slab 15 Å thick. Its own highest filled level lies 7.24 and 6.58 eV under the vacuum below and above.

## The (101) face

The slab has 72 atoms in 2 repeats of the crystal, and as cut is 10.8 Å thick. No thicker one was run in DFT.

This is VASP's electrostatic energy of an electron, averaged over planes, on the slab's own zero. Each pair is a height above the slab's middle in Å and the energy in eV.

```
−12.31 3.935; −11.81 3.935; −11.31 3.935; −10.81 3.935; −10.31 3.935; −9.81 3.935; −9.31 3.935; −8.81 3.935; −8.31 3.935; −7.81 3.934; −7.31 3.929; −6.81 3.905; −6.31 3.762; −5.81 2.939; −5.31 0.677; −4.81 −1.772; −4.31 −4.288; −3.81 −6.288; −3.31 −7.325; −2.81 −6.854; −2.31 −7.244; −1.81 −6.711; −1.31 −5.201; −0.81 −4.005; −0.31 −1.421; 0.19 −0.716; 0.69 −2.141; 1.19 −4.686; 1.69 −6.579; 2.19 −7.239; 2.69 −7.154; 3.19 −8.365; 3.69 −7.656; 4.19 −5.087; 4.69 −3.943; 5.19 −1.126; 5.69 1.910; 6.19 3.185; 6.69 3.422; 7.19 3.463; 7.69 3.470; 8.19 3.471; 8.69 3.471; 9.19 3.471; 9.69 3.470; 10.19 3.470; 10.69 3.470; 11.19 3.470; 11.69 3.470; 12.19 3.470
```

The vacuum level, read 1.5 Å from the cell's edge, is 3.935 eV below the slab and 3.470 above it. It changes by 0.000 eV over the next 0.7 Å inward.

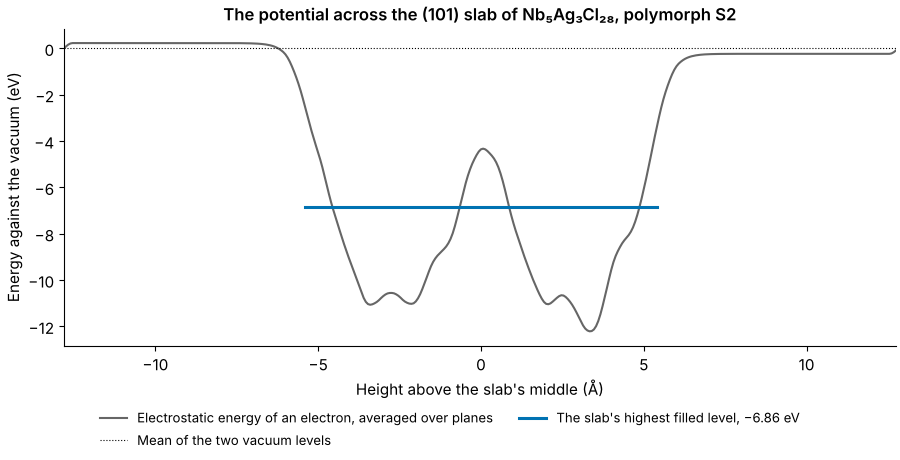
The potential across the (101) slab in r²SCAN+rVV10, with the slab's own highest filled level. The step at the cell's edge is the dipole correction.

VASP printed the potential at each atom's core, and the levels at the k-points of the slab's highest filled one and its lowest empty one:

```
 average (electrostatic) potential at core
       1-155.8128       2-155.3411       3-156.3549       4-155.4437       5-155.6599
       6-156.1383       7-155.7864       8-155.9512       9-156.0267      10-156.3623
      11-155.5283      12-156.0851      13-155.5067      14-155.9240      15-156.0951
      16-155.7893      17-156.1349      18-155.8846      19-156.3633      20-155.4652
      21-155.8136      22-155.7987      23-155.6082      24-155.9778      25-155.4259
      26-156.4622      27-155.7969      28-155.8966      29-156.0576      30-155.9239
      31-156.6264      32-156.0405      33-155.9908      34-156.2328      35-156.2787
      36-156.5202      37-156.2981      38-156.6392      39-155.8990      40-156.5453
      41-155.9892      42-156.2387      43-156.3355      44-156.2444      45-156.5530
      46-156.0500      47-156.7335      48-155.7627      49-156.1125      50-156.2233
      51-156.0981      52-156.2076      53-156.1113      54-156.8955      55-155.7778
      56-156.3314      57-119.6123      58-119.3819      59-119.3796      60-119.6413
      61-119.7134      62-119.8573      63-119.6867      64-119.8001      65-119.8854
      66-120.1410      67-100.1669      68-100.1747      69-100.3851      70-100.3642
      71-100.5792      72-100.7918

 k-point     4 :       0.5000    0.5000    0.0000
  band No.  band energies     occupation 
    316      -3.4353      2.00000
    317      -3.3254      2.00000
    318      -3.1583      2.00000
    319      -1.9963      0.00000
    320      -1.9154      0.00000
    321      -1.8120      0.00000
```

The potential at each atom's core, in eV, is compared with that at the same site of the crystal. The atoms marked as inner give the shift between the two zeros, and the others show how far the face's influence reaches.

| Atom | Height (Å) | In the slab | In the crystal | Shift | Inner |
| --- | --- | --- | --- | --- | --- |
| Cl 1 | −5.37 | −155.813 | −151.055 | −4.758 |  |
| Cl 2 | −5.01 | −155.341 | −150.923 | −4.418 |  |
| Cl 3 | −4.88 | −156.355 | −151.636 | −4.719 |  |
| Cl 4 | −4.54 | −155.444 | −151.063 | −4.381 |  |
| Cl 5 | −4.37 | −155.660 | −151.031 | −4.629 |  |
| Cl 6 | −4.30 | −156.138 | −151.386 | −4.752 |  |
| Cl 7 | −4.27 | −155.786 | −151.281 | −4.506 |  |
| Cl 8 | −3.93 | −155.951 | −151.173 | −4.778 |  |
| Cl 9 | −3.74 | −156.027 | −151.275 | −4.751 |  |
| Ag 67 | −3.72 | −100.167 | −95.451 | −4.716 |  |
| Nb 57 | −3.62 | −119.612 | −114.842 | −4.770 |  |
| Cl 10 | −3.56 | −156.362 | −151.594 | −4.769 |  |
| Cl 11 | −3.51 | −155.528 | −150.955 | −4.574 |  |
| Cl 12 | −3.35 | −156.085 | −151.341 | −4.744 |  |
| Cl 13 | −3.16 | −155.507 | −151.001 | −4.506 |  |
| Nb 58 | −3.06 | −119.382 | −114.724 | −4.658 |  |
| Cl 14 | −2.82 | −155.924 | −151.251 | −4.673 |  |
| Nb 59 | −2.73 | −119.380 | −114.817 | −4.562 |  |
| Cl 15 | −2.66 | −156.095 | −151.361 | −4.734 |  |
| Nb 60 | −2.53 | −119.641 | −114.882 | −4.759 |  |
| Cl 16 | −2.40 | −155.789 | −151.248 | −4.542 |  |
| Cl 17 | −2.13 | −156.135 | −151.394 | −4.741 |  |
| Cl 18 | −2.03 | −155.885 | −151.113 | −4.772 | yes |
| Cl 19 | −1.93 | −156.363 | −151.597 | −4.767 | yes |
| Nb 61 | −1.93 | −119.713 | −114.944 | −4.769 | yes |
| Cl 20 | −1.83 | −155.465 | −150.863 | −4.603 | yes |
| Cl 21 | −1.60 | −155.814 | −151.054 | −4.760 | yes |
| Ag 68 | −1.56 | −100.175 | −95.499 | −4.675 | yes |
| Cl 22 | −1.28 | −155.799 | −151.346 | −4.452 | yes |
| Cl 23 | −1.10 | −155.608 | −151.254 | −4.354 | yes |
| Ag 69 | −1.08 | −100.385 | −95.640 | −4.745 | yes |
| Cl 24 | −0.97 | −155.978 | −151.259 | −4.719 | yes |
| Cl 25 | −0.90 | −155.426 | −151.248 | −4.178 | yes |
| Cl 26 | −0.66 | −156.462 | −151.700 | −4.762 | yes |
| Cl 27 | −0.51 | −155.797 | −151.065 | −4.731 | yes |
| Cl 28 | −0.12 | −155.897 | −151.100 | −4.796 | yes |
| Cl 29 | 0.12 | −156.058 | −151.055 | −5.003 | yes |
| Cl 30 | 0.56 | −155.924 | −150.923 | −5.001 | yes |
| Cl 31 | 0.67 | −156.626 | −151.636 | −4.991 | yes |
| Cl 32 | 1.02 | −156.041 | −151.063 | −4.977 | yes |
| Cl 33 | 1.11 | −155.991 | −151.031 | −4.959 | yes |
| Cl 34 | 1.22 | −156.233 | −151.386 | −4.847 | yes |
| Cl 35 | 1.30 | −156.279 | −151.281 | −4.998 | yes |
| Cl 36 | 1.60 | −156.520 | −151.173 | −5.347 | yes |
| Ag 70 | 1.66 | −100.364 | −95.451 | −4.914 | yes |
| Cl 37 | 1.82 | −156.298 | −151.275 | −5.023 | yes |
| Nb 62 | 1.90 | −119.857 | −114.842 | −5.015 | yes |
| Cl 38 | 1.91 | −156.639 | −151.594 | −5.045 | yes |
| Cl 39 | 2.06 | −155.899 | −150.955 | −4.944 | yes |
| Cl 40 | 2.10 | −156.545 | −151.341 | −5.205 |  |
| Cl 41 | 2.40 | −155.989 | −151.001 | −4.988 |  |
| Nb 63 | 2.51 | −119.687 | −114.724 | −4.963 |  |
| Cl 42 | 2.74 | −156.239 | −151.251 | −4.988 |  |
| Nb 64 | 2.87 | −119.800 | −114.817 | −4.983 |  |
| Cl 43 | 2.92 | −156.335 | −151.361 | −4.975 |  |
| Nb 65 | 3.06 | −119.885 | −114.882 | −5.003 |  |
| Cl 44 | 3.09 | −156.244 | −151.248 | −4.997 |  |
| Cl 45 | 3.41 | −156.553 | −151.394 | −5.159 |  |
| Cl 46 | 3.50 | −156.050 | −151.113 | −4.937 |  |
| Cl 47 | 3.51 | −156.733 | −151.597 | −5.137 |  |
| Nb 66 | 3.57 | −120.141 | −114.944 | −5.197 |  |
| Cl 48 | 3.72 | −155.763 | −150.863 | −4.900 |  |
| Ag 71 | 3.81 | −100.579 | −95.499 | −5.080 |  |
| Cl 49 | 3.93 | −156.113 | −151.054 | −5.059 |  |
| Ag 72 | 3.96 | −100.792 | −95.640 | −5.152 |  |
| Cl 50 | 4.36 | −156.223 | −151.346 | −4.877 |  |
| Cl 51 | 4.42 | −156.098 | −151.254 | −4.844 |  |
| Cl 53 | 4.61 | −156.111 | −151.248 | −4.863 |  |
| Cl 52 | 4.72 | −156.208 | −151.259 | −4.949 |  |
| Cl 54 | 4.93 | −156.895 | −151.700 | −5.195 |  |
| Cl 55 | 5.01 | −155.778 | −151.065 | −4.712 |  |
| Cl 56 | 5.37 | −156.331 | −151.100 | −5.231 |  |

The 27 inner atoms' mean shift is −4.820 eV, with a scatter of 0.169 about a slope that, if it went on, would drop 0.62 eV from the middle to a side.

No band edges are taken from this face, since its two sides differ, and its middle holds a field of about 0.1 V/Å, in a slab 11 Å thick. Its own highest filled level lies 7.09 and 6.63 eV under the vacuum below and above.

## The hybrid's correction

A semilocal functional usually puts a crystal's filled levels too high and its gap too narrow. The effect of the hybrid HSE06 is found on a thin slab of 36 atoms cut on (001) and relaxed in PET-MAD, and on the crystal. Each is run in both functionals at one geometry, cutoff (500 eV) and mesh, so that those errors cancel. The slab gives the move of the valence top against the vacuum, and the crystal the change of the gap.

The thin slab in r²SCAN+rVV10, with its cycles, its levels at the two edges and its planar average:

```
       N       E                     dE             d eps       ncg     rms          rms(c)
DAV:   1    -0.396062921195E+03   -0.39606E+03   -0.83189E+00   990   0.107E+01    0.335E+01
DAV:   2    -0.395967471581E+03    0.95450E-01   -0.31032E-01  1260   0.332E+00    0.223E+01
DAV:   3    -0.395940153904E+03    0.27318E-01   -0.22934E-01  1380   0.399E+00    0.198E+00
DAV:   4    -0.395929157199E+03    0.10997E-01   -0.82763E-02  1170   0.147E+00    0.139E+00
DAV:   5    -0.395931125630E+03   -0.19684E-02   -0.16894E-02  1275   0.739E-01    0.124E+00
DAV:   6    -0.395931261075E+03   -0.13545E-03   -0.31730E-03  1185   0.276E-01    0.725E-01
DAV:   7    -0.395931192546E+03    0.68529E-04   -0.10878E-03  1110   0.161E-01    0.175E-01
DAV:   8    -0.395930932241E+03    0.26030E-03   -0.88147E-04  1245   0.278E-01    0.208E-01
DAV:   9    -0.395931057912E+03   -0.12567E-03   -0.47992E-04  1305   0.112E-01    0.970E-02
DAV:  10    -0.395931175906E+03   -0.11799E-03   -0.46474E-05   840   0.564E-02    0.456E-02
DAV:  11    -0.395931345117E+03   -0.16921E-03   -0.31962E-05   705   0.218E-02    0.165E-02
DAV:  12    -0.395931600574E+03   -0.25546E-03   -0.30792E-05   795   0.360E-02    0.993E-03
DAV:  13    -0.395931723627E+03   -0.12305E-03   -0.21632E-05   645   0.186E-02    0.115E-02
DAV:  14    -0.395931965581E+03   -0.24195E-03   -0.32051E-05   780   0.206E-02    0.895E-03
DAV:  15    -0.395932209164E+03   -0.24358E-03   -0.48124E-05   855   0.236E-02    0.138E-02
DAV:  16    -0.395932301552E+03   -0.92388E-04   -0.17411E-05   660   0.166E-02    0.121E-02
DAV:  17    -0.395932334495E+03   -0.32943E-04   -0.44862E-06   495   0.142E-02    0.988E-03
DAV:  18    -0.395932400941E+03   -0.66446E-04   -0.73121E-06   570   0.135E-02    0.623E-03
DAV:  19    -0.395932476476E+03   -0.75536E-04   -0.13422E-05   660   0.223E-02    0.268E-03
DAV:  20    -0.395932500745E+03   -0.24269E-04   -0.56331E-06   480   0.150E-02    0.198E-03
DAV:  21    -0.395932529189E+03   -0.28444E-04   -0.50557E-06   510   0.129E-02    0.527E-03
DAV:  22    -0.395932535599E+03   -0.64109E-05   -0.35871E-06   495   0.135E-02
   1 F= -.39593254E+03 E0= -.39593254E+03  d E =-.311985E-45

 k-point     1 :       0.0000    0.0000    0.0000
  band No.  band energies     occupation 
    157      -3.2904      2.00000
    158      -3.1501      2.00000
    159      -3.0746      2.00000
    160      -1.7529      0.00000
    161      -1.6075      0.00000
    162      -1.5772      0.00000

−14.34 4.240; −13.84 4.239; −13.34 4.239; −12.84 4.239; −12.34 4.239; −11.84 4.239; −11.34 4.238; −10.84 4.238; −10.34 4.237; −9.84 4.235; −9.34 4.227; −8.84 4.180; −8.34 3.896; −7.84 2.336; −7.34 1.220; −6.84 1.482; −6.34 −0.329; −5.84 −2.162; −5.34 −3.950; −4.84 −3.485; −4.34 −3.113; −3.84 −1.606; −3.34 −4.485; −2.84 −7.660; −2.34 −8.930; −1.84 −5.988; −1.34 −4.201; −0.84 −2.486; −0.34 −5.376; 0.16 −5.558; 0.66 −5.796; 1.16 −5.590; 1.66 −3.912; 2.16 −2.968; 2.66 −3.593; 3.16 −5.304; 3.66 −5.459; 4.16 −4.389; 4.66 −4.099; 5.16 −5.544; 5.66 −4.142; 6.16 −0.958; 6.66 −0.135; 7.16 0.705; 7.66 0.823; 8.16 2.879; 8.66 3.401; 9.16 3.492; 9.66 3.506; 10.16 3.509; 10.66 3.509; 11.16 3.509; 11.66 3.509; 12.16 3.509; 12.66 3.509; 13.16 3.509; 13.66 3.509; 14.16 3.509
```

The crystal in r²SCAN+rVV10:

```
       N       E                     dE             d eps       ncg     rms          rms(c)
DAV:   1    -0.397209676321E+03   -0.39721E+03   -0.94087E+00  1680   0.104E+01    0.346E+01
DAV:   2    -0.397149560713E+03    0.60116E-01   -0.48567E-01  2385   0.338E+00    0.158E+01
DAV:   3    -0.397131151054E+03    0.18410E-01   -0.16671E-01  2280   0.171E+00    0.487E+00
DAV:   4    -0.397122915396E+03    0.82357E-02   -0.40350E-02  2250   0.912E-01    0.195E+00
DAV:   5    -0.397122734097E+03    0.18130E-03   -0.51803E-03  2160   0.364E-01    0.594E-01
DAV:   6    -0.397122934398E+03   -0.20030E-03   -0.24279E-03  2190   0.159E-01    0.470E-01
DAV:   7    -0.397122725315E+03    0.20908E-03   -0.44984E-04  2445   0.114E-01    0.332E-01
DAV:   8    -0.397122728513E+03   -0.31977E-05   -0.41212E-04  2085   0.561E-02    0.772E-02
DAV:   9    -0.397122728254E+03    0.25847E-06   -0.20053E-05  1140   0.213E-02
   1 F= -.39712273E+03 E0= -.39712273E+03  d E =-.501968E-32

 k-point     3 :       0.0000    0.5000    0.0000
  band No.  band energies     occupation 
    157       1.2493      2.00000
    158       1.4134      2.00000
    159       1.4406      2.00000
    160       3.1079      0.00000
    161       3.1511      0.00000
    162       3.2319      0.00000
```

The thin slab in HSE06, with its cycles, its levels at the two edges and its planar average:

```
       N       E                     dE             d eps       ncg     rms          rms(c)
DAV:   1    -0.178186517237E+03   -0.17819E+03   -0.46306E-03  1110   0.301E-01    0.193E-01
DAV:   2    -0.178184591783E+03    0.19255E-02   -0.12979E-03  1170   0.167E-01    0.163E-01
DAV:   3    -0.178184323788E+03    0.26799E-03   -0.50995E-04  1050   0.790E-02    0.123E-01
DAV:   4    -0.178184466157E+03   -0.14237E-03   -0.14483E-04  1185   0.641E-02    0.415E-02
DAV:   5    -0.178184387376E+03    0.78781E-04   -0.90755E-05  1050   0.342E-02    0.230E-02
DAV:   6    -0.178184391568E+03   -0.41916E-05   -0.48378E-05  1080   0.186E-02    0.142E-02
DAV:   7    -0.178184388048E+03    0.35191E-05   -0.72623E-06   690   0.128E-02
   1 F= -.17818439E+03 E0= -.17818439E+03  d E =-.268065E-37

 k-point     1 :       0.0000    0.0000    0.0000
  band No.  band energies     occupation 
    157      -3.9532      2.00000
    158      -3.7878      2.00000
    159      -3.6917      2.00000
    160      -1.5088      0.00000
    161      -1.3812      0.00000
    162      -1.3388      0.00000

−14.34 4.289; −13.84 4.289; −13.34 4.289; −12.84 4.289; −12.34 4.289; −11.84 4.289; −11.34 4.289; −10.84 4.289; −10.34 4.289; −9.84 4.288; −9.34 4.280; −8.84 4.232; −8.34 3.947; −7.84 2.388; −7.34 1.271; −6.84 1.529; −6.34 −0.293; −5.84 −2.142; −5.34 −3.938; −4.84 −3.465; −4.34 −3.086; −3.84 −1.580; −3.34 −4.461; −2.84 −7.640; −2.34 −8.912; −1.84 −5.970; −1.34 −4.189; −0.84 −2.479; −0.34 −5.376; 0.16 −5.578; 0.66 −5.845; 1.16 −5.644; 1.66 −3.962; 2.16 −3.018; 2.66 −3.655; 3.16 −5.379; 3.66 −5.527; 4.16 −4.440; 4.66 −4.145; 5.16 −5.598; 5.66 −4.200; 6.16 −1.003; 6.66 −0.167; 7.16 0.679; 7.66 0.799; 8.16 2.855; 8.66 3.377; 9.16 3.469; 9.66 3.484; 10.16 3.487; 10.66 3.487; 11.16 3.487; 11.66 3.487; 12.16 3.487; 12.66 3.487; 13.16 3.487; 13.66 3.487; 14.16 3.487
```

The crystal in HSE06:

```
       N       E                     dE             d eps       ncg     rms          rms(c)
DAV:   1    -0.178974070610E+03   -0.17897E+03   -0.52245E+00  2436   0.156E+01    0.812E+00
DAV:   2    -0.178221474639E+03    0.75260E+00   -0.16935E+00  2232   0.625E+00    0.105E+01
DAV:   3    -0.178222187365E+03   -0.71273E-03   -0.22505E-01  2316   0.134E+00    0.101E+01
DAV:   4    -0.178257959683E+03   -0.35772E-01   -0.18249E-02  2256   0.846E-01    0.877E+00
DAV:   5    -0.178156321587E+03    0.10164E+00   -0.76433E-01  2652   0.837E+00    0.499E+00
DAV:   6    -0.178164478955E+03   -0.81574E-02   -0.25164E-01  2148   0.181E+00    0.372E+00
DAV:   7    -0.178121576249E+03    0.42903E-01   -0.16515E-02  2340   0.611E-01    0.327E+00
DAV:   8    -0.178097977440E+03    0.23599E-01   -0.24800E-02  2172   0.908E-01    0.246E+00
DAV:   9    -0.178063881051E+03    0.34096E-01   -0.47817E-02  1932   0.627E-01    0.146E+00
DAV:  10    -0.178063796083E+03    0.84968E-04   -0.85217E-02  2208   0.156E+00    0.284E-01
DAV:  11    -0.178067383884E+03   -0.35878E-02   -0.15108E-02  2064   0.396E-01    0.416E-01
DAV:  12    -0.178067939120E+03   -0.55524E-03   -0.15141E-03  2676   0.163E-01    0.499E-01
DAV:  13    -0.178067952355E+03   -0.13235E-04   -0.23873E-04  2484   0.931E-02    0.498E-01
DAV:  14    -0.178065986717E+03    0.19656E-02   -0.60654E-03  2568   0.584E-01    0.586E-01
DAV:  15    -0.178066604002E+03   -0.61728E-03   -0.23110E-03  2232   0.129E-01    0.489E-01
DAV:  16    -0.178066571960E+03    0.32042E-04   -0.77921E-05  2376   0.652E-02    0.459E-01
DAV:  17    -0.178066576489E+03   -0.45295E-05   -0.32045E-05  1740   0.153E-02    0.465E-01
DAV:  18    -0.178066586746E+03   -0.10257E-04   -0.95297E-07   912   0.141E-02    0.468E-01
DAV:  19    -0.178066597164E+03   -0.10418E-04   -0.78872E-06  1248   0.410E-02    0.474E-01
DAV:  20    -0.178066596937E+03    0.22747E-06   -0.18944E-05  1284   0.102E-02
   1 F= -.17806660E+03 E0= -.17806660E+03  d E =-.572696E-47

 k-point     3 :       0.0000    0.5000    0.0000
  band No.  band energies     occupation 
    157       0.6130      2.00000
    158       0.7980      2.00000
    159       0.8260      2.00000
    160       3.3582      0.00000
    161       3.4330      0.00000
    162       3.5024      0.00000
```

| eV | r²SCAN+rVV10 | HSE06 |
| --- | --- | --- |
| Slab (2×1×1): vacuum level | 3.874 | 3.888 |
| Slab: highest filled level | −3.075 | −3.692 |
| Slab: their difference | 6.949 | 7.580 |
| Crystal (3×2×1): highest filled level | 1.441 | 0.826 |
| Crystal: lowest empty level | 3.108 | 3.358 |
| Crystal: gap on that mesh | 1.667 | 2.532 |

HSE06 changes the ionisation energy by 7.580 − 6.949 = +0.631 eV, and the gap by +0.865 eV, to 2.53. The electron affinity therefore changes by −0.234 eV. These changes are applied to every face, which assumes that the thin slab's levels respond as the crystal's do. As a test, the thin slab's own gap goes from 1.322 to 2.183 eV, a change that differs from the crystal's by 0.004 eV. That is taken as the error of the shift, though it tests the gap and not the valence top alone.

## The alignment

| Face | Ionisation energy, r²SCAN+rVV10 (eV) | Electron affinity (eV) | Ionisation energy, shifted by HSE06 (eV) | Electron affinity (eV) |
| --- | --- | --- | --- | --- |
| (012) | 7.11 | 5.45 | 7.74 | 5.21 |

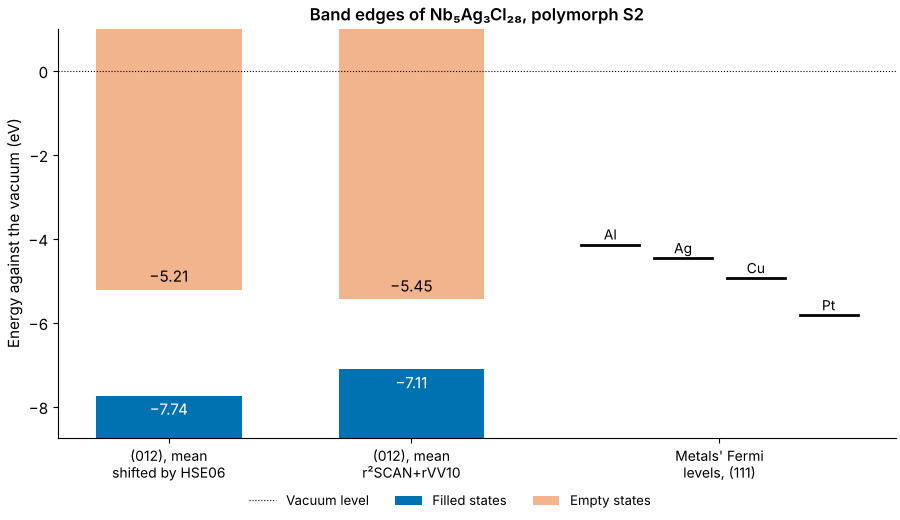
The band edges against the vacuum, face by face, beside the Fermi levels of metals as calculated in r²SCAN+rVV10. A mean is that of a slab's two unlike sides.

In r²SCAN+rVV10 the (012) slab has a filled level 0.25 eV above the valence top, with 84% of it on the outer 57% of the atoms and an empty level 0.15 eV below the conduction bottom, with 93% of it on the outer 57% of the atoms.

By the Schottky–Mott rule a metal of work function Φ has a barrier of Φ less the affinity for electrons, and of the ionisation energy less Φ for holes. A negative barrier means that carriers spill in. Real interfaces have states of their own, which draw the barriers toward a common value. The metals' work functions come from (111) slabs, calculated in r²SCAN+rVV10 by the same method. For each, the Fermi level and the planar average were:

```
Al, 9 layers, 20×20×1 mesh

 E-fermi :   4.0038     XC(G=0):  -7.6679     alpha+bet : -9.9940

−14.64 8.146; −13.14 8.146; −11.64 8.032; −10.14 3.371; −8.64 −3.695; −7.14 −11.490; −5.64 3.044; −4.14 −6.661; −2.64 −9.401; −1.14 3.188; 0.36 −9.142; 1.86 −6.858; 3.36 3.047; 4.86 −11.383; 6.36 −4.547; 7.86 2.814; 9.36 −13.411; 10.86 7.278; 12.36 8.130; 13.86 8.147; 15.36 8.145
```

So Al has 8.146 − (4.004) = 4.14 eV.

```
Ag, 9 layers, 20×20×1 mesh

 E-fermi :   3.0705     XC(G=0):  -8.9833     alpha+bet : -6.3007

−15.12 7.538; −13.62 7.537; −12.12 7.489; −10.62 5.384; −9.12 −10.134; −7.62 −4.396; −6.12 2.654; −4.62 −13.264; −3.12 0.235; −1.62 −0.237; −0.12 −13.071; 1.38 2.918; 2.88 −5.026; 4.38 −9.917; 5.88 3.656; 7.38 −9.875; 8.88 −4.741; 10.38 3.585; 11.88 7.450; 13.38 7.536; 14.88 7.538
```

So Ag has 7.538 − (3.070) = 4.47 eV.

```
Cu, 10 layers, 22×22×1 mesh

 E-fermi :   1.7365     XC(G=0):  -9.4817     alpha+bet : -7.3724

−14.81 6.679; −13.31 6.674; −11.81 6.627; −10.31 4.255; −8.81 −5.879; −7.31 −8.695; −5.81 −1.137; −4.31 0.255; −2.81 −7.567; −1.31 −7.301; 0.19 0.661; 1.69 −1.623; 3.19 −9.003; 4.69 −5.147; 6.19 1.355; 7.69 −3.765; 9.19 −9.046; 10.69 5.743; 12.19 6.656; 13.69 6.675; 15.19 6.680
```

So Cu has 6.679 − (1.736) = 4.94 eV.

```
Pt, 9 layers, 20×20×1 mesh

 E-fermi :   4.3449     XC(G=0): -10.1580     alpha+bet : -9.2344

−14.69 10.172; −13.19 10.170; −11.69 10.127; −10.19 6.765; −8.69 −10.223; −7.19 −10.721; −5.69 3.965; −4.19 −12.144; −2.69 −10.215; −1.19 3.995; 0.31 −12.902; 1.81 −9.117; 3.31 3.831; 4.81 −13.684; 6.31 −8.427; 7.81 4.113; 9.31 −14.334; 10.81 9.616; 12.31 10.164; 13.81 10.171; 15.31 10.172
```

So Pt has 10.172 − (4.345) = 5.83 eV.

The barriers are those on (012), as the mean of its two sides, in the HSE06-shifted levels, whose ionisation energy is 7.74 eV and affinity 5.21 eV.

| Metal | Φ on (111) (eV) | Barrier for electrons (eV) | Barrier for holes (eV) |
| --- | --- | --- | --- |
| Al | 4.14 | −1.07 | 3.60 |
| Ag | 4.47 | −0.75 | 3.27 |
| Cu | 4.94 | −0.27 | 2.80 |
| Pt | 5.83 | 0.61 | 1.91 |

## Wall times

VASP, r²SCAN+rVV10: the crystal of 36 atoms on a 4×2×2 mesh took 13 minutes on a machine with 16 CPU cores. VASP, HSE06 and r²SCAN+rVV10 together: the crystal of 36 atoms on a 3×2×1 mesh took 27 minutes on a machine with 60 CPU cores. VASP, HSE06 and r²SCAN+rVV10 together: the thin slab of 36 atoms on a 2×1×1 mesh took 42 minutes on half of a machine with 60 CPU cores.

## Result

On (012), the lowest of the faces that give band edges in DFT, the ionisation energy is 7.74 ± 0.25 eV and the electron affinity 5.21 ± 0.25 eV in the HSE06-shifted levels, with a gap of 2.53 eV. These are the means of its two unlike sides. The error in eV is 0.179 for the inner cores' scatter, 0.173 for the field inside, 0.012 for the last step of the relaxation, 0.000 for the mesh and 0.004 for the hybrid's shift, which combine as √(0.179² + 0.173² + 0.012² + 0.000² + 0.004²) = 0.249, and leaves out the functional's own. In r²SCAN+rVV10 they are 7.11 and 5.45 eV, which shows how much the functional matters.

By the Schottky–Mott rule, which ignores the interface's own states, the barrier for electrons from Al is none, and that for holes from Pt is 1.91 eV. Water's redox levels weren't simulated, so nothing is claimed about splitting it.

## Limits

The faces are clean and in vacuum. Water, adsorbates or another termination add dipoles, which would move these levels. Spin–orbit coupling is left out, and would move an edge that lies on a heavy element. (001) gives no band edges, since its two sides differ, and its middle holds a field of about 0.05 V/Å, in a slab 15 Å thick. (101) gives no band edges, since its two sides differ, and its middle holds a field of about 0.1 V/Å, in a slab 11 Å thick.
